# Work function: Lu6GeAu, polymorph F1

The slabs' levels are VASP's, in r²SCAN+rVV10.

Lu6GeAu is treated as an alloy, with no charges.

## Set-up

The slabs are cut from F1-1, the ordering of polymorph F1 that stands for the most weight at 300 K, 87%. The slabs are those of the surface energies, with the same indices.

As it is calculated here, without spin or U, the crystal is a metal, so it has a work function and no band edges. That is the energy from the Fermi level to the vacuum just outside a face.

## The (111) face

The slab has 64 atoms in 2 repeats of the crystal, and as cut is 9.0 Å thick. No thicker one was run in DFT.

This is VASP's electrostatic energy of an electron, averaged over planes, on the slab's own zero. Each pair is a height above the slab's middle in Å and the energy in eV.

```
−11.64 2.954; −11.14 2.954; −10.64 2.954; −10.14 2.954; −9.64 2.953; −9.14 2.952; −8.64 2.950; −8.14 2.944; −7.64 2.930; −7.14 2.889; −6.64 2.776; −6.14 2.466; −5.64 1.635; −5.14 −0.361; −4.64 −2.919; −4.14 −4.362; −3.64 −5.091; −3.14 −4.628; −2.64 −3.090; −2.14 −3.059; −1.64 −4.478; −1.14 −4.267; −0.64 −2.998; −0.14 −2.525; 0.36 −3.256; 0.86 −3.857; 1.36 −4.468; 1.86 −4.429; 2.36 −3.387; 2.86 −3.297; 3.36 −4.592; 3.86 −4.805; 4.36 −3.308; 4.86 −1.502; 5.36 0.891; 5.86 2.113; 6.36 2.577; 6.86 2.746; 7.36 2.806; 7.86 2.827; 8.36 2.835; 8.86 2.837; 9.36 2.838; 9.86 2.839; 10.36 2.839; 10.86 2.839; 11.36 2.840; 11.86 2.840
```

The vacuum level, read 1.5 Å from the cell's edge, is 2.954 eV below the slab and 2.839 above it. It changes by 0.000 eV over the next 0.7 Å inward.

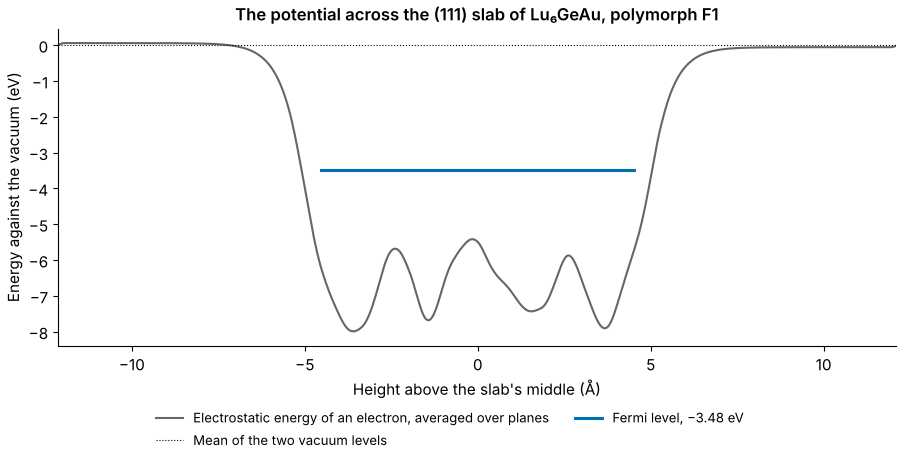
The potential across the (111) slab in r²SCAN+rVV10, with its Fermi level.

At each point of the relaxation the driver returned the mean vacuum level and the Fermi level, in eV.

| Point | Vacuum | Fermi level | Difference |
| --- | --- | --- | --- |
| 1 | 2.891 | −0.597 | 3.488 |
| 2 | 2.897 | −0.584 | 3.481 |

```
 E-fermi :  -0.5842     XC(G=0):  -5.8813     alpha+bet : -3.9027
```

The slab's Fermi level is −0.584 eV, so its work function is 3.54 and 3.42 eV below and above.

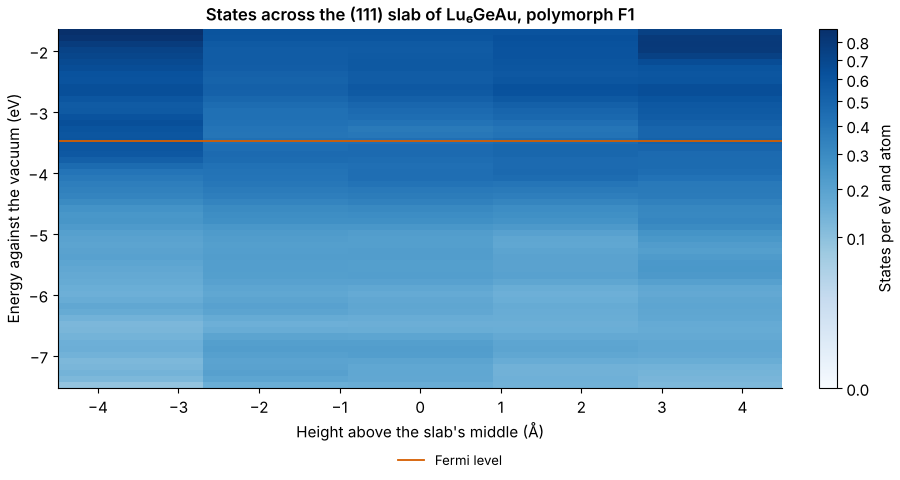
The density of states in slices across the (111) slab in r²SCAN+rVV10, counting only what lies within the atoms' spheres, with each atom shared between its two nearest slices. It comes from a 3×3×1 mesh with each level broadened by a Gaussian of 0.1 eV, so edges are blurred and a wide band can show false dips. The colour scale is stretched at its low end, so that faint states show.

## The (120) face

The slab has 64 atoms in 2 repeats of the crystal, and as cut is 9.3 Å thick. No thicker one was run in DFT.

This is VASP's electrostatic energy of an electron, averaged over planes, on the slab's own zero. Each pair is a height above the slab's middle in Å and the energy in eV.

```
−11.78 2.835; −11.28 2.835; −10.78 2.835; −10.28 2.834; −9.78 2.833; −9.28 2.832; −8.78 2.830; −8.28 2.824; −7.78 2.812; −7.28 2.779; −6.78 2.690; −6.28 2.452; −5.78 1.837; −5.28 0.435; −4.78 −1.438; −4.28 −3.856; −3.78 −5.831; −3.28 −4.893; −2.78 −2.955; −2.28 −2.806; −1.78 −4.478; −1.28 −5.373; −0.78 −3.221; −0.28 −2.123; 0.22 −2.090; 0.72 −2.990; 1.22 −5.284; 1.72 −4.647; 2.22 −2.948; 2.72 −2.781; 3.22 −4.717; 3.72 −5.844; 4.22 −4.176; 4.72 −1.629; 5.22 0.254; 5.72 1.736; 6.22 2.412; 6.72 2.675; 7.22 2.773; 7.72 2.810; 8.22 2.823; 8.72 2.829; 9.22 2.832; 9.72 2.833; 10.22 2.834; 10.72 2.834; 11.22 2.835; 11.72 2.835
```

The vacuum level, read 1.5 Å from the cell's edge, is 2.835 eV. It changes by 0.001 eV over the next 0.7 Å inward.

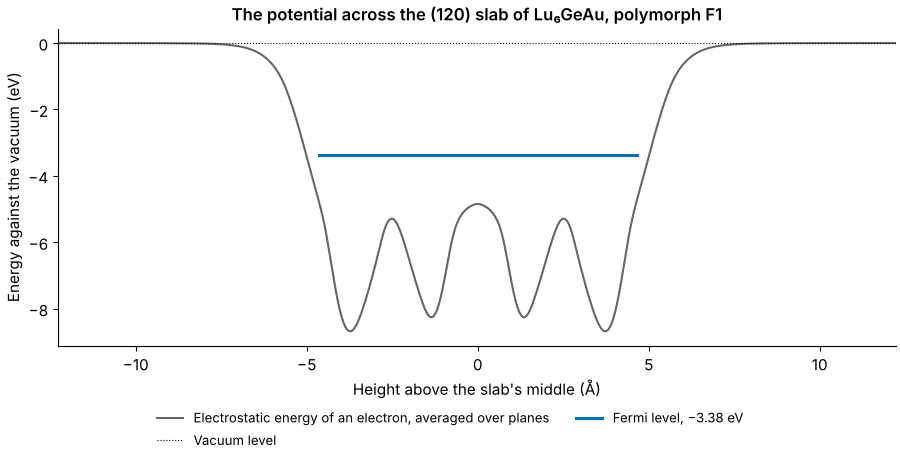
The potential across the (120) slab in r²SCAN+rVV10, with its Fermi level.

At each point of the relaxation the driver returned the mean vacuum level and the Fermi level, in eV.

| Point | Vacuum | Fermi level | Difference |
| --- | --- | --- | --- |
| 1 | 2.826 | −0.554 | 3.380 |
| 2 | 2.835 | −0.547 | 3.382 |

```
 E-fermi :  -0.5467     XC(G=0):  -5.8758     alpha+bet : -3.8599
```

The slab's Fermi level is −0.547 eV, so its work function is 3.38 eV.

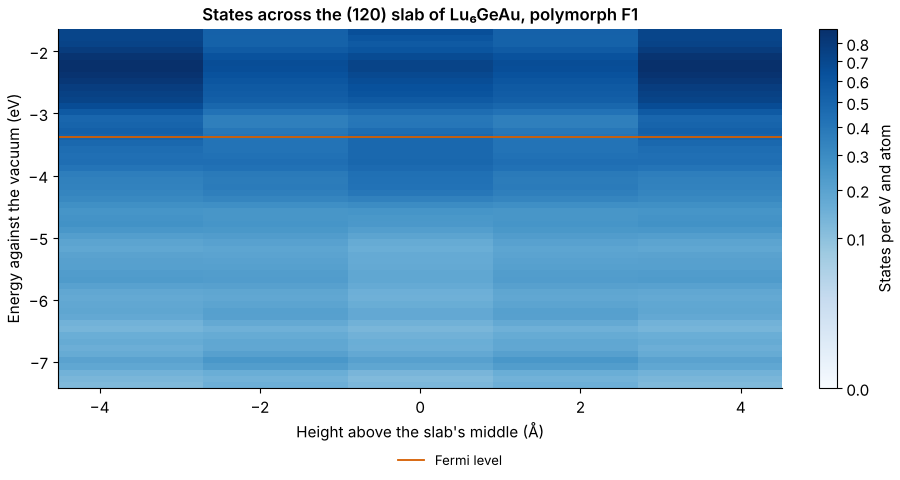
The density of states in slices across the (120) slab in r²SCAN+rVV10, counting only what lies within the atoms' spheres, with each atom shared between its two nearest slices. It comes from a 5×2×1 mesh with each level broadened by a Gaussian of 0.1 eV, so edges are blurred and a wide band can show false dips. The colour scale is stretched at its low end, so that faint states show.

## The (021) face

The slab has 64 atoms in 2 repeats of the crystal, and as cut is 8.6 Å thick. No thicker one was run in DFT.

This is VASP's electrostatic energy of an electron, averaged over planes, on the slab's own zero. Each pair is a height above the slab's middle in Å and the energy in eV.

```
−11.43 2.568; −10.93 2.568; −10.43 2.568; −9.93 2.567; −9.43 2.567; −8.93 2.567; −8.43 2.566; −7.93 2.562; −7.43 2.551; −6.93 2.519; −6.43 2.433; −5.93 2.205; −5.43 1.635; −4.93 0.298; −4.43 −0.941; −3.93 −1.976; −3.43 −3.781; −2.93 −5.269; −2.43 −5.254; −1.93 −5.079; −1.43 −4.262; −0.93 −2.728; −0.43 −2.679; 0.07 −3.194; 0.57 −2.715; 1.07 −2.684; 1.57 −4.213; 2.07 −4.984; 2.57 −5.626; 3.07 −5.583; 3.57 −3.561; 4.07 −1.781; 4.57 −0.688; 5.07 0.663; 5.57 1.787; 6.07 2.273; 6.57 2.466; 7.07 2.538; 7.57 2.565; 8.07 2.574; 8.57 2.578; 9.07 2.579; 9.57 2.579; 10.07 2.580; 10.57 2.580; 11.07 2.580; 11.57 2.580
```

The vacuum level, read 1.5 Å from the cell's edge, is 2.568 eV below the slab and 2.580 above it. It changes by 0.000 eV over the next 0.7 Å inward.

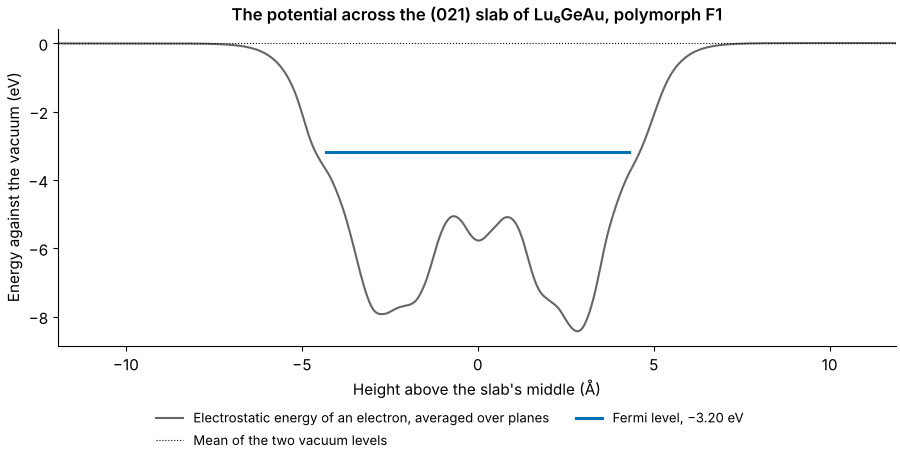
The potential across the (021) slab in r²SCAN+rVV10, with its Fermi level.

At each point of the relaxation the driver returned the mean vacuum level and the Fermi level, in eV.

| Point | Vacuum | Fermi level | Difference |
| --- | --- | --- | --- |
| 1 | 2.563 | −0.621 | 3.184 |
| 2 | 2.574 | −0.622 | 3.196 |

```
 E-fermi :  -0.6219     XC(G=0):  -5.5450     alpha+bet : -3.6302
```

The slab's Fermi level is −0.622 eV, so its work function is 3.19 and 3.20 eV below and above.

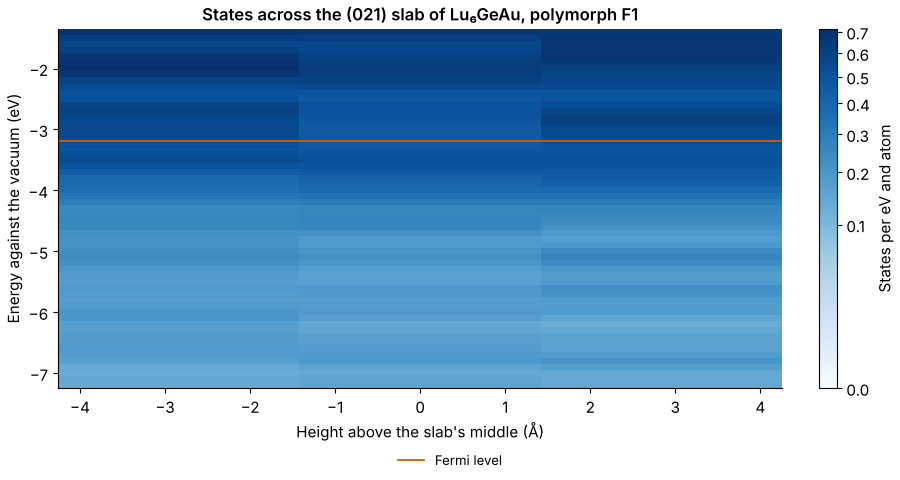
The density of states in slices across the (021) slab in r²SCAN+rVV10, counting only what lies within the atoms' spheres, with each atom shared between its two nearest slices. It comes from a 4×2×1 mesh with each level broadened by a Gaussian of 0.1 eV, so edges are blurred and a wide band can show false dips. The colour scale is stretched at its low end, so that faint states show.

## The (010) face of F1-9

The slab has 64 atoms in 1 repeat of the crystal, and as cut is 9.2 Å thick. No thicker one was run in DFT.

This is VASP's electrostatic energy of an electron, averaged over planes, on the slab's own zero. Each pair is a height above the slab's middle in Å and the energy in eV.

```
−11.73 2.844; −11.23 2.844; −10.73 2.844; −10.23 2.843; −9.73 2.843; −9.23 2.842; −8.73 2.841; −8.23 2.838; −7.73 2.828; −7.23 2.799; −6.73 2.717; −6.23 2.485; −5.73 1.851; −5.23 0.245; −4.73 −2.217; −4.23 −3.828; −3.73 −4.976; −3.23 −4.300; −2.73 −3.076; −2.23 −3.723; −1.73 −4.666; −1.23 −4.795; −0.73 −4.309; −0.23 −3.007; 0.27 −2.820; 0.77 −3.886; 1.27 −4.961; 1.77 −4.287; 2.27 −2.847; 2.77 −2.870; 3.27 −4.249; 3.77 −4.840; 4.27 −3.738; 4.77 −2.201; 5.27 0.298; 5.77 1.956; 6.27 2.600; 6.77 2.836; 7.27 2.920; 7.77 2.950; 8.27 2.960; 8.77 2.964; 9.27 2.965; 9.77 2.966; 10.27 2.966; 10.77 2.966; 11.27 2.967; 11.77 2.967
```

The vacuum level, read 1.5 Å from the cell's edge, is 2.843 eV below the slab and 2.966 above it. It changes by 0.000 eV over the next 0.7 Å inward.

At each point of the relaxation the driver returned the mean vacuum level and the Fermi level, in eV.

| Point | Vacuum | Fermi level | Difference |
| --- | --- | --- | --- |
| 1 | 2.898 | −0.626 | 3.524 |
| 2 | 2.905 | −0.621 | 3.526 |

```
 E-fermi :  -0.6208     XC(G=0):  -5.8336     alpha+bet : -3.8819
```

The slab's Fermi level is −0.621 eV, so its work function is 3.46 and 3.59 eV below and above.

## Result and limits

In r²SCAN+rVV10 the work function is 3.54 and 3.42 eV on the two sides of (111), 3.38 eV on (120) and 3.19 and 3.20 eV on the two sides of (021). The faces are clean and in vacuum. Water, adsorbates or another termination add dipoles, which would move these levels. Spin–orbit coupling is left out.

Further known sources of error: the slab's atoms that were held still.
